# Work function: BaTi4Ge8, polymorph S1

The slabs' levels are VASP's, in r²SCAN+rVV10.

BaTi4Ge8 is treated as an alloy, with no charges.

## Set-up

The slabs are cut from polymorph S1, as DFT relaxed it. The slabs are those of the surface energies, with the same indices.

As it is calculated here, without spin or U, the crystal is a metal, so it has a work function and no band edges. That is the energy from the Fermi level to the vacuum just outside a face.

## The (001) face

The slab has 26 atoms in 1 repeat of the crystal, and as cut is 16.7 Å thick. No thicker one was run in DFT.

This is VASP's electrostatic energy of an electron, averaged over planes, on the slab's own zero. Each pair is a height above the slab's middle in Å and the energy in eV.

```
−15.75 4.271; −15.25 4.270; −14.75 4.270; −14.25 4.270; −13.75 4.269; −13.25 4.268; −12.75 4.266; −12.25 4.263; −11.75 4.254; −11.25 4.235; −10.75 4.192; −10.25 4.094; −9.75 3.839; −9.25 2.969; −8.75 0.042; −8.25 −2.814; −7.75 −3.707; −7.25 −2.879; −6.75 −0.654; −6.25 −0.384; −5.75 −1.847; −5.25 −5.034; −4.75 −11.259; −4.25 −4.442; −3.75 1.815; −3.25 −0.458; −2.75 −10.351; −2.25 −8.931; −1.75 −3.295; −1.25 −0.207; −0.75 −2.273; −0.25 −6.043; 0.25 −11.317; 0.75 −3.282; 1.25 1.809; 1.75 −4.080; 2.25 −5.176; 2.75 −5.977; 3.25 −0.287; 3.75 0.271; 4.25 −6.937; 4.75 −9.027; 5.25 −2.369; 5.75 −1.143; 6.25 −0.405; 6.75 −0.594; 7.25 −2.848; 7.75 −3.689; 8.25 −2.844; 8.75 0.041; 9.25 2.987; 9.75 3.876; 10.25 4.150; 10.75 4.261; 11.25 4.310; 11.75 4.334; 12.25 4.345; 12.75 4.350; 13.25 4.353; 13.75 4.354; 14.25 4.355; 14.75 4.356; 15.25 4.356; 15.75 4.356
```

The vacuum level, read 1.5 Å from the cell's edge, is 4.270 eV below the slab and 4.356 above it. It changes by 0.001 eV over the next 0.7 Å inward.

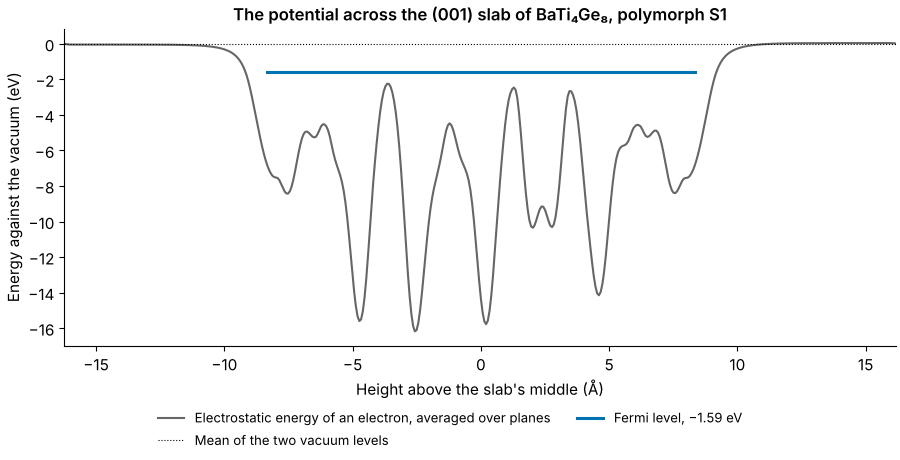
The potential across the (001) slab in r²SCAN+rVV10, with its Fermi level.

At each point of the relaxation the driver returned the mean vacuum level and the Fermi level, in eV.

| Point | Vacuum | Fermi level | Difference |
| --- | --- | --- | --- |
| 1 | 4.302 | 2.726 | 1.576 |
| 2 | 4.313 | 2.719 | 1.594 |

```
 E-fermi :   2.7189     XC(G=0):  -7.3680     alpha+bet : -7.4836
```

The slab's Fermi level is 2.719 eV, so its work function is 1.55 and 1.64 eV below and above.

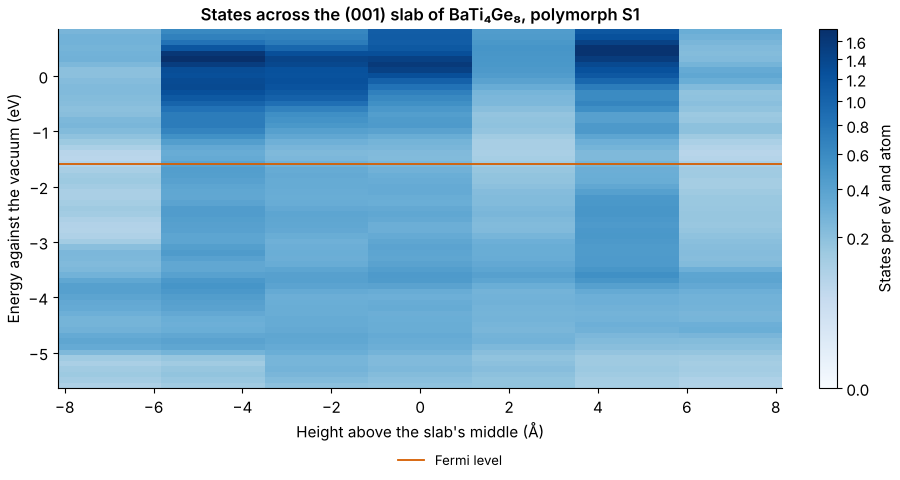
The density of states in slices across the (001) slab in r²SCAN+rVV10, counting only what lies within the atoms' spheres, with each atom shared between its two nearest slices. It comes from a 13×7×1 mesh with each level broadened by a Gaussian of 0.1 eV, so edges are blurred and a wide band can show false dips. The colour scale is stretched at its low end, so that faint states show.

## The (013) face

The slab has 78 atoms in 3 repeats of the crystal, and as cut is 10.7 Å thick. No thicker one was run in DFT.

This is VASP's electrostatic energy of an electron, averaged over planes, on the slab's own zero. Each pair is a height above the slab's middle in Å and the energy in eV.

```
−12.75 4.090; −12.25 4.090; −11.75 4.090; −11.25 4.089; −10.75 4.089; −10.25 4.089; −9.75 4.089; −9.25 4.088; −8.75 4.085; −8.25 4.074; −7.75 4.036; −7.25 3.898; −6.75 3.397; −6.25 1.471; −5.75 −0.443; −5.25 −2.562; −4.75 −4.564; −4.25 −5.234; −3.75 −6.596; −3.25 −6.011; −2.75 −5.135; −2.25 −5.591; −1.75 −4.347; −1.25 −7.210; −0.75 −6.861; −0.25 −7.738; 0.25 −6.483; 0.75 −5.079; 1.25 −5.708; 1.75 −3.969; 2.25 −6.341; 2.75 −5.998; 3.25 −7.668; 3.75 −7.411; 4.25 −5.470; 4.75 −3.012; 5.25 0.575; 5.75 2.284; 6.25 3.499; 6.75 4.061; 7.25 4.204; 7.75 4.241; 8.25 4.250; 8.75 4.253; 9.25 4.254; 9.75 4.254; 10.25 4.254; 10.75 4.255; 11.25 4.255; 11.75 4.255; 12.25 4.255; 12.75 4.255
```

The vacuum level, read 1.5 Å from the cell's edge, is 4.090 eV below the slab and 4.255 above it. It changes by 0.001 eV over the next 0.7 Å inward.

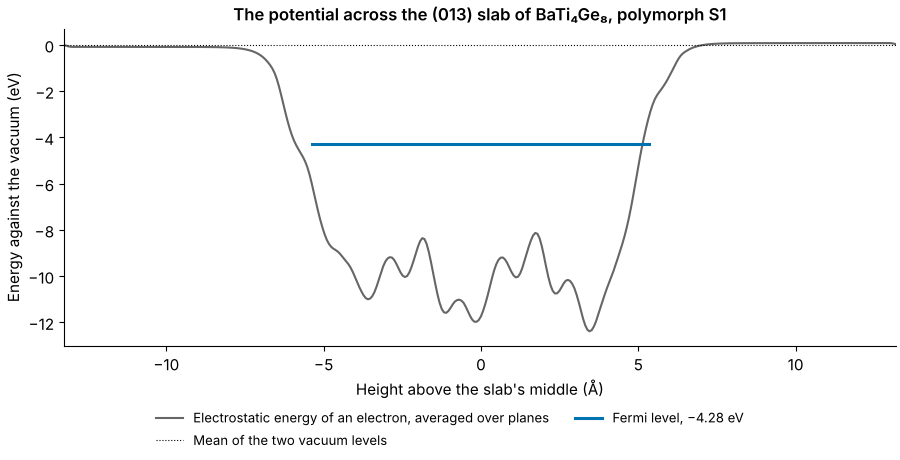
The potential across the (013) slab in r²SCAN+rVV10, with its Fermi level.

At each point of the relaxation the driver returned the mean vacuum level and the Fermi level, in eV.

| Point | Vacuum | Fermi level | Difference |
| --- | --- | --- | --- |
| 1 | 4.187 | −0.143 | 4.330 |
| 2 | 4.172 | −0.110 | 4.282 |

```
 E-fermi :  -0.1102     XC(G=0):  -5.6153     alpha+bet : -5.3576
```

The slab's Fermi level is −0.110 eV, so its work function is 4.20 and 4.37 eV below and above.

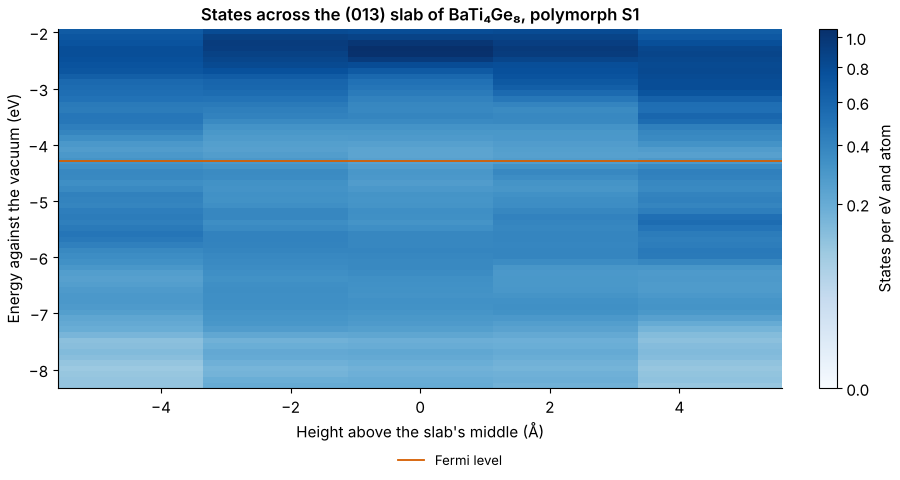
The density of states in slices across the (013) slab in r²SCAN+rVV10, counting only what lies within the atoms' spheres, with each atom shared between its two nearest slices. It comes from a 5×2×1 mesh with each level broadened by a Gaussian of 0.1 eV, so edges are blurred and a wide band can show false dips. The colour scale is stretched at its low end, so that faint states show.

## The (102) face

The slab has 52 atoms in 2 repeats of the crystal, and as cut is 13.4 Å thick. No thicker one was run in DFT.

This is VASP's electrostatic energy of an electron, averaged over planes, on the slab's own zero. Each pair is a height above the slab's middle in Å and the energy in eV.

```
−14.10 4.542; −13.60 4.542; −13.10 4.542; −12.60 4.542; −12.10 4.542; −11.60 4.542; −11.10 4.542; −10.60 4.542; −10.10 4.541; −9.60 4.536; −9.10 4.521; −8.60 4.470; −8.10 4.301; −7.60 3.741; −7.10 1.841; −6.60 −2.470; −6.10 −4.298; −5.60 −5.141; −5.10 −5.319; −4.60 −6.515; −4.10 −4.758; −3.60 −4.833; −3.10 −5.616; −2.60 −4.838; −2.10 −5.837; −1.60 −5.586; −1.10 −4.733; −0.60 −4.471; −0.10 −6.747; 0.40 −5.916; 0.90 −3.780; 1.40 −5.110; 1.90 −6.191; 2.40 −5.942; 2.90 −4.683; 3.40 −5.656; 3.90 −4.579; 4.40 −4.305; 4.90 −6.960; 5.40 −5.498; 5.90 −3.899; 6.40 −1.232; 6.90 1.124; 7.40 3.573; 7.90 4.299; 8.40 4.521; 8.90 4.588; 9.40 4.607; 9.90 4.613; 10.40 4.614; 10.90 4.614; 11.40 4.614; 11.90 4.613; 12.40 4.613; 12.90 4.613; 13.40 4.612; 13.90 4.612
```

The vacuum level, read 1.5 Å from the cell's edge, is 4.542 eV below the slab and 4.613 above it. It changes by 0.000 eV over the next 0.7 Å inward.

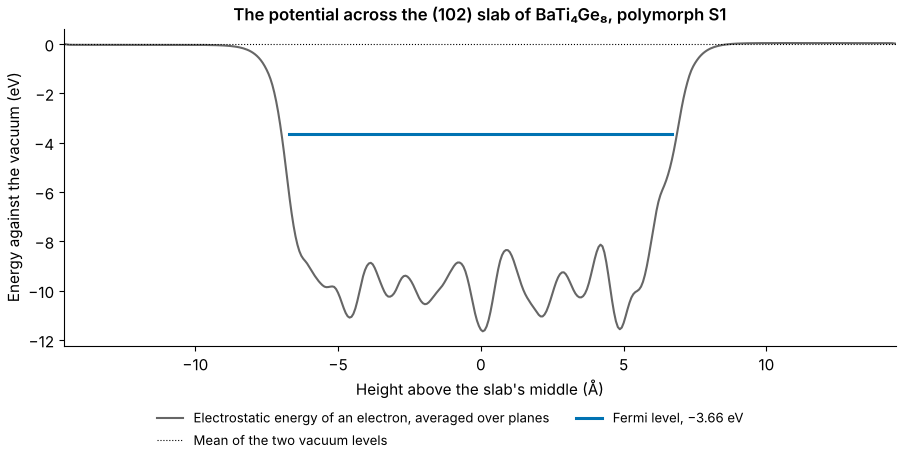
The potential across the (102) slab in r²SCAN+rVV10, with its Fermi level.

At each point of the relaxation the driver returned the mean vacuum level and the Fermi level, in eV.

| Point | Vacuum | Fermi level | Difference |
| --- | --- | --- | --- |
| 1 | 4.563 | 0.922 | 3.641 |
| 2 | 4.577 | 0.916 | 3.661 |

```
 E-fermi :   0.9156     XC(G=0):  -6.2443     alpha+bet : -6.2042
```

The slab's Fermi level is 0.916 eV, so its work function is 3.63 and 3.70 eV below and above.

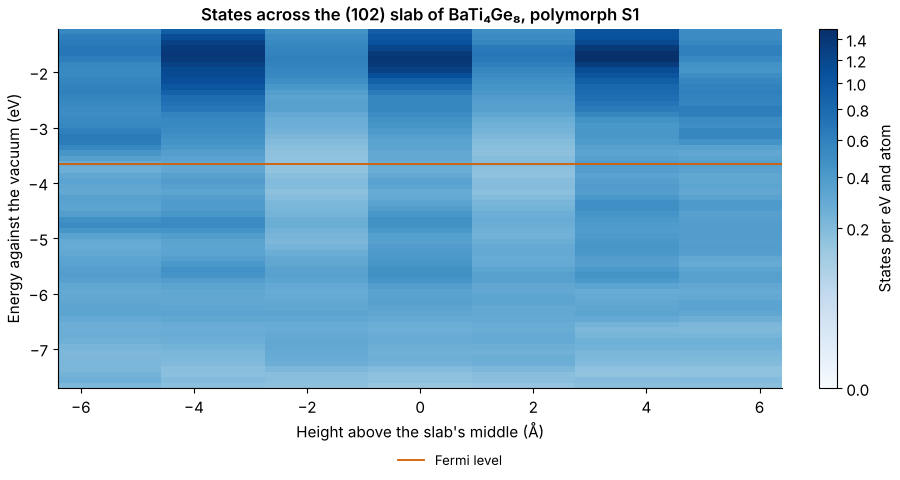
The density of states in slices across the (102) slab in r²SCAN+rVV10, counting only what lies within the atoms' spheres, with each atom shared between its two nearest slices. It comes from a 9×2×1 mesh with each level broadened by a Gaussian of 0.1 eV, so edges are blurred and a wide band can show false dips. The colour scale is stretched at its low end, so that faint states show.

To test the mesh, the starting geometry of (001) is run on 13×7×1 and on 18×9×1. The Fermi level and the planar averages, on each in turn:

```
 E-fermi :   2.7261     XC(G=0):  -7.3441     alpha+bet : -7.4836

−14.75 4.260; −13.25 4.260; −11.75 4.247; −10.25 4.086; −8.75 0.015; −7.25 −2.860; −5.75 −1.767; −4.25 −4.638; −2.75 −10.344; −1.25 −0.198; 0.25 −11.308; 1.75 −4.071; 3.25 −0.340; 4.75 −8.898; 6.25 −0.492; 7.75 −3.652; 9.25 3.116; 10.75 4.270; 12.25 4.339; 13.75 4.343; 15.25 4.343

 E-fermi :   2.7264     XC(G=0):  -7.3458     alpha+bet : -7.4836

−14.75 4.259; −13.25 4.258; −11.75 4.245; −10.25 4.083; −8.75 0.013; −7.25 −2.862; −5.75 −1.768; −4.25 −4.639; −2.75 −10.344; −1.25 −0.199; 0.25 −11.310; 1.75 −4.075; 3.25 −0.340; 4.75 −8.898; 6.25 −0.490; 7.75 −3.651; 9.25 3.120; 10.75 4.275; 12.25 4.344; 13.75 4.347; 15.25 4.346
```

The work function is 4.301 − (2.726) = 1.575 eV on the first, and 4.303 − (2.726) = 1.577 on the second.

## Result and limits

In r²SCAN+rVV10 the work function is 1.55 and 1.64 eV on the two sides of (001), 4.20 and 4.36 eV on the two sides of (013) and 3.63 and 3.70 eV on the two sides of (102). On (001) a finer mesh changes it by 0.00 eV. Where a face was relaxed in DFT, its error bar adds that to its last step's change in quadrature, and leaves out the slab's thickness and the functional. The faces are clean and in vacuum. Water, adsorbates or another termination add dipoles, which would move these levels. Spin–orbit coupling is left out.

Further known sources of error: the slab's atoms that were held still.
